# Fermi surface and conduction: Y12ZnSn4, polymorph F2

The bands are VASP's, in r²SCAN, with a Hubbard U where the polymorph has one.

Y12ZnSn4 is treated as an alloy, with no charges.

## Fermi surface and conduction of Y12ZnSn4 (F2)

The values are those of state F2-1, which stands for 74% of the polymorph at 300 K. The other orderings are left out. The share of F2-1 includes that of F2-3, which relaxed to nearly the same energy and volume.

The cell, in Å, is the one relaxed in r²SCAN+rVV10, with 34 atoms. Tensors are in its Cartesian frame.

```
    0.0000    -9.2247     0.0000
  -10.3446     4.6124     0.0146
    0.0083     4.6124   -10.3895
```

The density was found in r²SCAN without spin polarisation or U, in VASP, with plane waves to 500 eV on a 4×4×4 mesh. The levels were then calculated on a 10×10×10 mesh, at 282 distinct points, and BoltzTraP2's Fourier series carried them to a 63×49×49 one. All that took 20063 s on 60 CPUs (Intel Xeon). These are the levels of the 8 bands that come nearest to the Fermi level, in eV from VASP's value of it, at the 120 points where one is nearest.

| k | Band 197 | Band 198 | Band 199 | Band 200 | Band 201 | Band 202 | Band 203 | Band 204 |
| --- | --- | --- | --- | --- | --- | --- | --- | --- |
| (0.5, 0.4, 0) | −0.227 | −0.149 | −0.094 | 0.000 | 0.049 | 0.146 | 0.175 | 0.227 |
| (0.5, 0.5, 0.1) | −0.234 | −0.152 | −0.076 | 0.000 | 0.038 | 0.149 | 0.168 | 0.237 |
| (0.3, −0.1, 0.2) | −0.182 | −0.152 | −0.057 | 0.000 | 0.053 | 0.097 | 0.170 | 0.253 |
| (0.2, −0.2, 0.3) | −0.200 | −0.143 | −0.095 | 0.000 | 0.024 | 0.069 | 0.208 | 0.287 |
| (0, −0.3, 0.4) | −0.257 | −0.220 | −0.168 | −0.016 | 0.000 | 0.087 | 0.237 | 0.323 |
| (0.5, 0.5, 0) | −0.238 | −0.155 | −0.078 | 0.001 | 0.043 | 0.154 | 0.164 | 0.232 |
| (0, 0.5, 0.1) | −0.206 | −0.129 | −0.113 | −0.071 | −0.001 | 0.049 | 0.211 | 0.271 |
| (0.1, 0.5, 0.1) | −0.218 | −0.147 | −0.123 | −0.046 | −0.001 | 0.049 | 0.225 | 0.279 |
| (0.3, −0.3, 0.1) | −0.192 | −0.139 | −0.100 | −0.001 | 0.024 | 0.055 | 0.183 | 0.290 |
| (0.1, 0.3, 0.2) | −0.216 | −0.170 | −0.138 | −0.033 | −0.001 | 0.054 | 0.255 | 0.298 |
| (0, 0.5, 0.2) | −0.224 | −0.194 | −0.140 | −0.029 | −0.001 | 0.051 | 0.234 | 0.296 |
| (0.2, 0.2, 0.3) | −0.224 | −0.170 | −0.059 | −0.001 | 0.041 | 0.054 | 0.263 | 0.299 |
| (0.3, 0.4, 0.3) | −0.210 | −0.147 | −0.051 | −0.001 | 0.059 | 0.132 | 0.222 | 0.267 |
| (0.1, 0.5, 0.3) | −0.230 | −0.169 | −0.127 | 0.001 | 0.025 | 0.111 | 0.253 | 0.309 |
| (0.3, −0.4, 0.3) | −0.225 | −0.179 | −0.038 | −0.001 | 0.051 | 0.123 | 0.204 | 0.283 |
| (0.1, −0.3, 0.3) | −0.250 | −0.200 | −0.131 | −0.049 | 0.001 | 0.059 | 0.223 | 0.299 |
| (0.2, 0, 0.4) | −0.199 | −0.147 | −0.093 | −0.001 | 0.026 | 0.093 | 0.223 | 0.257 |
| (0.1, −0.4, 0.4) | −0.229 | −0.181 | −0.118 | 0.001 | 0.027 | 0.122 | 0.258 | 0.314 |
| (0.4, 0.3, 0) | −0.200 | −0.141 | −0.084 | −0.002 | 0.071 | 0.132 | 0.207 | 0.228 |
| (0.1, 0.5, 0.2) | −0.216 | −0.194 | −0.146 | −0.017 | 0.002 | 0.069 | 0.250 | 0.294 |
| (0.3, 0.1, 0.3) | −0.223 | −0.166 | −0.055 | 0.002 | 0.053 | 0.115 | 0.211 | 0.276 |
| (0.1, 0.2, 0.3) | −0.225 | −0.171 | −0.113 | −0.039 | 0.002 | 0.037 | 0.241 | 0.300 |
| (0.2, 0.3, 0.3) | −0.199 | −0.159 | −0.045 | −0.002 | 0.061 | 0.096 | 0.264 | 0.281 |
| (0.2, 0.4, 0.3) | −0.183 | −0.154 | −0.041 | −0.002 | 0.056 | 0.150 | 0.222 | 0.287 |
| (−0.4, 0.3, 0) | −0.214 | −0.148 | −0.112 | 0.003 | 0.027 | 0.103 | 0.155 | 0.252 |
| (0.1, 0.4, 0.1) | −0.212 | −0.148 | −0.127 | −0.052 | 0.003 | 0.067 | 0.263 | 0.281 |
| (0.2, 0.4, 0.1) | −0.208 | −0.158 | −0.117 | −0.003 | 0.016 | 0.084 | 0.265 | 0.307 |
| (0.2, −0.1, 0.1) | −0.185 | −0.149 | −0.090 | −0.037 | −0.003 | 0.082 | 0.100 | 0.270 |
| (0.4, −0.1, 0.1) | −0.193 | −0.125 | −0.073 | 0.003 | 0.047 | 0.111 | 0.154 | 0.251 |
| (0.2, 0.1, 0.2) | −0.212 | −0.155 | −0.095 | −0.022 | 0.003 | 0.027 | 0.246 | 0.290 |
| (0, 0.4, 0.3) | −0.269 | −0.190 | −0.135 | −0.009 | 0.003 | 0.080 | 0.265 | 0.275 |
| (0, 0.3, 0.5) | −0.268 | −0.187 | −0.169 | −0.003 | 0.005 | 0.111 | 0.276 | 0.305 |
| (0.3, 0.4, 0) | −0.204 | −0.159 | −0.082 | 0.004 | 0.046 | 0.097 | 0.230 | 0.275 |
| (−0.4, 0.4, 0) | −0.218 | −0.163 | −0.088 | 0.004 | 0.032 | 0.103 | 0.166 | 0.263 |
| (0.2, 0.5, 0.1) | −0.209 | −0.151 | −0.108 | −0.032 | 0.004 | 0.075 | 0.254 | 0.277 |
| (0.2, −0.2, 0.1) | −0.181 | −0.150 | −0.087 | −0.046 | −0.004 | 0.022 | 0.165 | 0.272 |
| (0.4, −0.4, 0.2) | −0.216 | −0.149 | −0.046 | 0.004 | 0.067 | 0.109 | 0.175 | 0.271 |
| (0.2, −0.3, 0.2) | −0.195 | −0.165 | −0.084 | −0.049 | 0.004 | 0.047 | 0.233 | 0.284 |
| (0, 0.3, 0.3) | −0.235 | −0.162 | −0.139 | −0.037 | −0.004 | 0.039 | 0.224 | 0.296 |
| (0.1, −0.1, 0.4) | −0.211 | −0.131 | −0.093 | −0.039 | −0.004 | 0.098 | 0.190 | 0.267 |
| (0.2, 0.3, 0) | −0.203 | −0.145 | −0.117 | −0.005 | 0.022 | 0.077 | 0.236 | 0.293 |
| (−0.2, 0.4, 0) | −0.189 | −0.156 | −0.102 | −0.034 | 0.005 | 0.050 | 0.210 | 0.254 |
| (0, 0.5, 0) | −0.192 | −0.120 | −0.096 | −0.087 | 0.005 | 0.056 | 0.199 | 0.255 |
| (0.1, 0.5, 0) | −0.203 | −0.143 | −0.092 | −0.058 | 0.005 | 0.066 | 0.200 | 0.267 |
| (−0.3, 0.1, 0.1) | −0.224 | −0.152 | −0.117 | −0.042 | 0.005 | 0.057 | 0.107 | 0.255 |
| (0.3, 0.3, 0.1) | −0.225 | −0.178 | −0.067 | −0.005 | 0.075 | 0.100 | 0.246 | 0.273 |
| (0.2, −0.4, 0.2) | −0.217 | −0.166 | −0.083 | −0.050 | 0.005 | 0.075 | 0.254 | 0.273 |
| (0.5, −0.1, 0.2) | −0.197 | −0.099 | −0.008 | 0.005 | 0.049 | 0.099 | 0.175 | 0.231 |
| (0.4, 0.1, 0.3) | −0.223 | −0.183 | −0.062 | −0.005 | 0.056 | 0.113 | 0.195 | 0.288 |
| (0.3, 0.5, 0.3) | −0.247 | −0.165 | −0.034 | −0.005 | 0.053 | 0.134 | 0.214 | 0.286 |
| (0.3, 0.2, 0) | −0.209 | −0.139 | −0.082 | −0.006 | 0.048 | 0.079 | 0.235 | 0.284 |
| (0.2, 0.3, 0.1) | −0.212 | −0.156 | −0.116 | −0.006 | 0.023 | 0.067 | 0.266 | 0.315 |
| (0.4, −0.4, 0.1) | −0.229 | −0.148 | −0.079 | 0.006 | 0.066 | 0.105 | 0.165 | 0.272 |
| (−0.4, −0.4, 0.1) | −0.203 | −0.123 | −0.053 | 0.006 | 0.058 | 0.126 | 0.181 | 0.234 |
| (0.3, 0, 0.2) | −0.180 | −0.159 | −0.078 | −0.006 | 0.053 | 0.076 | 0.214 | 0.257 |
| (0.3, 0.2, 0.2) | −0.238 | −0.159 | −0.076 | −0.006 | 0.059 | 0.106 | 0.250 | 0.283 |
| (0.1, 0.4, 0.2) | −0.218 | −0.186 | −0.143 | −0.016 | 0.006 | 0.082 | 0.275 | 0.291 |
| (0.1, 0.3, 0.3) | −0.231 | −0.175 | −0.121 | −0.006 | 0.016 | 0.068 | 0.271 | 0.287 |
| (0, 0.5, 0.3) | −0.283 | −0.220 | −0.136 | 0.006 | 0.008 | 0.083 | 0.254 | 0.311 |
| (0, −0.4, 0.3) | −0.256 | −0.256 | −0.148 | −0.009 | 0.006 | 0.055 | 0.226 | 0.321 |
| (0, −0.3, 0.3) | −0.248 | −0.242 | −0.160 | −0.034 | −0.006 | 0.037 | 0.193 | 0.304 |
| (0.2, 0.2, 0.4) | −0.237 | −0.175 | −0.042 | −0.006 | 0.040 | 0.103 | 0.254 | 0.301 |
| (0.1, −0.2, 0.4) | −0.226 | −0.157 | −0.092 | −0.066 | −0.006 | 0.090 | 0.230 | 0.293 |
| (0.4, 0.2, 0) | −0.207 | −0.130 | −0.069 | −0.007 | 0.064 | 0.119 | 0.210 | 0.235 |
| (0.5, 0.3, 0) | −0.197 | −0.145 | −0.108 | −0.007 | 0.048 | 0.143 | 0.181 | 0.226 |
| (−0.3, 0.2, 0.1) | −0.221 | −0.155 | −0.116 | −0.037 | 0.007 | 0.040 | 0.115 | 0.250 |
| (0.2, 0, 0.3) | −0.179 | −0.158 | −0.093 | −0.007 | 0.018 | 0.086 | 0.220 | 0.245 |
| (0.1, 0.4, 0.3) | −0.225 | −0.170 | −0.118 | 0.007 | 0.025 | 0.117 | 0.264 | 0.303 |
| (0.1, 0.3, 0) | −0.183 | −0.141 | −0.105 | −0.061 | −0.008 | 0.097 | 0.177 | 0.266 |
| (0.4, 0.4, 0) | −0.209 | −0.149 | −0.092 | −0.008 | 0.070 | 0.137 | 0.189 | 0.242 |
| (0.2, −0.4, 0.1) | −0.188 | −0.145 | −0.104 | −0.056 | −0.008 | 0.044 | 0.240 | 0.267 |
| (−0.3, −0.2, 0.1) | −0.198 | −0.129 | −0.085 | −0.008 | 0.048 | 0.115 | 0.187 | 0.271 |
| (0.1, 0.2, 0.2) | −0.207 | −0.154 | −0.122 | −0.062 | −0.008 | 0.019 | 0.220 | 0.297 |
| (0, 0.4, 0.2) | −0.198 | −0.182 | −0.141 | −0.045 | −0.008 | 0.065 | 0.244 | 0.278 |
| (0.2, 0.4, 0.2) | −0.209 | −0.171 | −0.079 | −0.008 | 0.034 | 0.119 | 0.252 | 0.311 |
| (0.3, 0, 0) | −0.205 | −0.148 | −0.086 | −0.048 | 0.009 | 0.071 | 0.180 | 0.268 |
| (0.2, 0.2, 0) | −0.200 | −0.138 | −0.113 | −0.019 | 0.009 | 0.070 | 0.216 | 0.286 |
| (0.1, 0.3, 0.1) | −0.194 | −0.150 | −0.121 | −0.060 | −0.009 | 0.064 | 0.234 | 0.289 |
| (0, 0.4, 0.1) | −0.165 | −0.142 | −0.121 | −0.087 | −0.009 | 0.077 | 0.211 | 0.273 |
| (−0.2, 0.4, 0.1) | −0.185 | −0.152 | −0.105 | −0.022 | 0.009 | 0.117 | 0.154 | 0.262 |
| (0.5, −0.2, 0.1) | −0.186 | −0.094 | −0.053 | 0.009 | 0.070 | 0.114 | 0.162 | 0.219 |
| (0.5, 0.5, 0.2) | −0.221 | −0.146 | −0.064 | −0.009 | 0.038 | 0.137 | 0.169 | 0.250 |
| (0.1, −0.4, 0.2) | −0.217 | −0.192 | −0.148 | −0.035 | −0.009 | 0.042 | 0.216 | 0.285 |
| (0.2, 0.1, 0.3) | −0.212 | −0.165 | −0.086 | −0.009 | 0.027 | 0.054 | 0.244 | 0.280 |
| (0.3, 0.2, 0.3) | −0.247 | −0.143 | −0.061 | 0.009 | 0.058 | 0.115 | 0.229 | 0.280 |
| (0.2, 0.5, 0.3) | −0.198 | −0.177 | −0.043 | −0.009 | 0.037 | 0.145 | 0.230 | 0.303 |
| (0.1, 0, 0.4) | −0.200 | −0.137 | −0.092 | −0.042 | −0.009 | 0.113 | 0.184 | 0.257 |
| (0.1, 0.2, 0.4) | −0.235 | −0.189 | −0.110 | −0.032 | 0.009 | 0.082 | 0.271 | 0.296 |
| (0, 0.3, 0.4) | −0.258 | −0.172 | −0.154 | −0.015 | 0.009 | 0.076 | 0.258 | 0.293 |
| (0.1, 0.4, 0) | −0.198 | −0.142 | −0.098 | −0.064 | 0.010 | 0.073 | 0.218 | 0.271 |
| (0.4, 0.5, 0) | −0.231 | −0.160 | −0.081 | −0.010 | 0.056 | 0.122 | 0.173 | 0.260 |
| (0.2, 0, 0.2) | −0.173 | −0.158 | −0.092 | −0.021 | 0.010 | 0.053 | 0.201 | 0.266 |
| (0.4, 0.1, 0.2) | −0.205 | −0.180 | −0.084 | −0.010 | 0.069 | 0.119 | 0.199 | 0.274 |
| (0.4, −0.1, 0.2) | −0.190 | −0.096 | −0.048 | 0.010 | 0.066 | 0.111 | 0.161 | 0.231 |
| (0.3, 0.3, 0.3) | −0.210 | −0.136 | −0.064 | 0.010 | 0.063 | 0.118 | 0.233 | 0.261 |
| (0.2, −0.1, 0.3) | −0.185 | −0.145 | −0.092 | 0.010 | 0.018 | 0.103 | 0.174 | 0.260 |
| (0.1, 0.1, 0.4) | −0.206 | −0.161 | −0.087 | −0.070 | −0.010 | 0.092 | 0.242 | 0.263 |
| (0.2, 0.3, 0.4) | −0.190 | −0.159 | −0.031 | 0.010 | 0.056 | 0.131 | 0.242 | 0.274 |
| (0.1, −0.3, 0.4) | −0.245 | −0.200 | −0.116 | −0.039 | 0.010 | 0.095 | 0.257 | 0.316 |
| (0.2, −0.1, 0.4) | −0.190 | −0.150 | −0.089 | 0.010 | 0.030 | 0.099 | 0.213 | 0.233 |
| (0, 0, 0.5) | −0.198 | −0.129 | −0.095 | −0.062 | −0.010 | 0.105 | 0.174 | 0.292 |
| (0.2, 0.4, 0) | −0.200 | −0.159 | −0.113 | −0.011 | 0.032 | 0.067 | 0.247 | 0.293 |
| (−0.3, 0.3, 0.1) | −0.200 | −0.164 | −0.102 | −0.031 | 0.011 | 0.060 | 0.141 | 0.250 |
| (0.3, −0.2, 0.1) | −0.190 | −0.153 | −0.077 | −0.011 | 0.044 | 0.075 | 0.137 | 0.274 |
| (0.3, 0.3, 0.2) | −0.224 | −0.169 | −0.055 | −0.011 | 0.078 | 0.113 | 0.243 | 0.271 |
| (−0.4, −0.4, 0.2) | −0.197 | −0.101 | −0.037 | 0.011 | 0.057 | 0.130 | 0.157 | 0.243 |
| (0.4, 0, 0.3) | −0.202 | −0.147 | −0.018 | −0.011 | 0.060 | 0.111 | 0.182 | 0.262 |
| (0.1, −0.2, 0.3) | −0.225 | −0.160 | −0.103 | −0.066 | −0.011 | 0.059 | 0.198 | 0.293 |
| (−0.3, 0.1, 0) | −0.209 | −0.153 | −0.093 | −0.041 | 0.012 | 0.082 | 0.117 | 0.257 |
| (−0.2, 0.3, 0) | −0.181 | −0.147 | −0.116 | −0.034 | −0.012 | 0.023 | 0.180 | 0.253 |
| (−0.4, 0.5, 0.1) | −0.216 | −0.144 | −0.059 | −0.012 | 0.045 | 0.124 | 0.174 | 0.241 |
| (0.5, −0.4, 0.1) | −0.220 | −0.130 | −0.059 | 0.012 | 0.054 | 0.139 | 0.163 | 0.227 |
| (0.5, −0.1, 0.1) | −0.197 | −0.108 | −0.033 | −0.012 | 0.065 | 0.107 | 0.161 | 0.236 |
| (0.1, −0.3, 0.2) | −0.219 | −0.187 | −0.147 | −0.052 | −0.012 | 0.021 | 0.189 | 0.279 |
| (0.1, 0.3, 0.4) | −0.225 | −0.177 | −0.111 | 0.012 | 0.029 | 0.106 | 0.277 | 0.304 |
| (0, −0.4, 0.4) | −0.273 | −0.207 | −0.113 | 0.012 | 0.020 | 0.109 | 0.241 | 0.328 |
| (−0.3, 0.3, 0) | −0.191 | −0.149 | −0.103 | −0.021 | 0.013 | 0.041 | 0.168 | 0.264 |
| (−0.3, 0, 0.1) | −0.204 | −0.154 | −0.102 | −0.043 | 0.013 | 0.086 | 0.128 | 0.260 |
| (−0.2, 0.3, 0.1) | −0.183 | −0.155 | −0.112 | −0.031 | −0.013 | 0.087 | 0.127 | 0.258 |
| (−0.2, 0.5, 0.1) | −0.191 | −0.154 | −0.108 | −0.013 | 0.021 | 0.103 | 0.201 | 0.273 |

For the density VASP printed:

```
       N       E                     dE             d eps       ncg     rms          rms(c)
DAV:   1    -0.720561325182E+03   -0.72056E+03   -0.10009E+01 18855   0.142E+01    0.758E+00
DAV:   2    -0.720552594410E+03    0.87308E-02   -0.16063E+00 22605   0.967E+00    0.649E+00
DAV:   3    -0.720555273918E+03   -0.26795E-02   -0.32084E-01 21240   0.353E+00    0.508E+00
DAV:   4    -0.720585310995E+03   -0.30037E-01   -0.32786E-01 22185   0.304E+00    0.142E+00
DAV:   5    -0.720571549919E+03    0.13761E-01   -0.82647E-02 20805   0.259E+00    0.447E-01
DAV:   6    -0.720572030294E+03   -0.48038E-03   -0.20500E-02 19365   0.975E-01    0.205E-01
DAV:   7    -0.720572274613E+03   -0.24432E-03   -0.36683E-03 18750   0.501E-01    0.116E-01
DAV:   8    -0.720572308038E+03   -0.33426E-04   -0.79718E-04 13005   0.243E-01    0.844E-02
DAV:   9    -0.720572256733E+03    0.51305E-04   -0.22882E-04  9990   0.180E-01    0.202E-02
DAV:  10    -0.720572252634E+03    0.40995E-05   -0.95313E-05  9030   0.163E-01    0.101E-02
DAV:  11    -0.720572258047E+03   -0.54129E-05   -0.59904E-05  8955   0.112E-01
   1 F= -.72057226E+03 E0= -.72049094E+03  d E =-.162636E+00
```

### The Fermi surface

Counting the electrons on the fine mesh at 300 K puts the Fermi level −1 meV from VASP's. The sheets are:

| Band | Share of the zone filled | States per eV and cell | Speed (10⁶ m/s) | Width (eV) |
| --- | --- | --- | --- | --- |
| 198 | 0.996 | 0.322 | 0.078 | 0.18 |
| 199 | 0.948 | 3.45 | 0.093 | 0.16 |
| 200 | 0.674 | 13.6 | 0.080 | 0.15 |
| 201 | 0.326 | 12.4 | 0.069 | 0.14 |
| 202 | 0.054 | 3.61 | 0.099 | 0.15 |

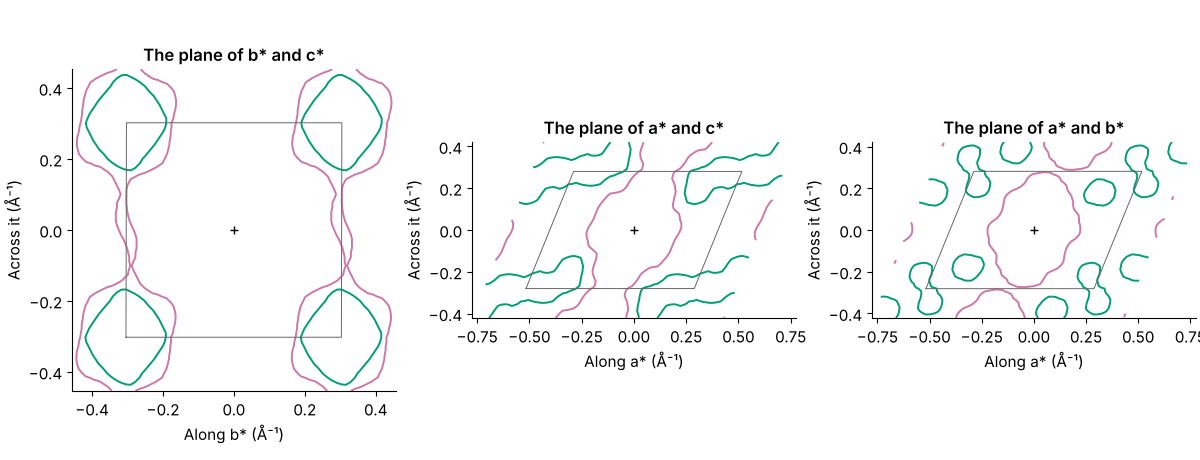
The Fermi surface of Y12ZnSn4 (F2), cut by three planes through Γ, which the cross marks. The grey outline is one cell of the reciprocal lattice, whose a*, b* and c* lie along the Cartesian directions (−0.38, −0.85, −0.38), (−1.00, 0.00, 0.00) and (0.00, 0.00, −1.00). Colours tell the bands apart.

### Conduction

With one time τ between collisions, σ/τ = e² ∑ vv (−∂f/∂E) over a unit volume. At 300 K, in 10¹⁹ S/(m s), it is:

```
    1.029     0.000    -0.037
    0.000     1.416     0.000
   -0.037     0.000     1.021
```

Each principal value gives a plasma energy ħ√(σ/τε₀). With one free path λ instead, σ/λ is the same sum with each term over its speed. In 10¹⁴ S/m² it is:

```
    1.198     0.000    -0.052
    0.000     1.600     0.000
   -0.052     0.000     1.197
```

5 bands cross the Fermi level, with 0.99 states per eV and atom and a root mean square speed of 0.080×10⁶ m/s. The unscreened plasma energies along the principal axes are 0.70, 0.72 and 0.83 eV. The product of the resistivity and the free path is 75×10⁻¹⁶ Ω m², the inverse of the mean σ/λ, which is for grains side by side.

| T (K) | Fermi level (meV) | States per eV and atom | σ/τ (S/(m s)) | σ/τ on the coarser mesh | S (μV/K) | S on the coarser mesh |
| --- | --- | --- | --- | --- | --- | --- |
| 300 | −1 | 0.986 | 1.16×10¹⁹ | 7.92×10¹⁸ | +5.6 | +2.5 |
| 600 | +2 | 0.920 | 1.14×10¹⁹ | 7.58×10¹⁸ | +2.4 | −2.3 |
| 900 | +6 | 0.889 | 1.10×10¹⁹ | 7.29×10¹⁸ | +2.0 | −3.8 |

### Limits

With the bands that adjoin them, those at the Fermi level span at least 1.6 eV. A large cell folds its bands, so one band's width doesn't show that the electrons are localised. Two bands touch within 0.1 eV of the Fermi level. The Fourier series rounds that crossing, which tends to make the density of states too high and the speeds too low. A mesh twice as coarse, on the same density, changes the mean σ/τ by 31%, and a Fourier series smooths the places where bands cross. Spin–orbit coupling is left out. The time between collisions wasn't calculated, since that needs the coupling to phonons, so no resistivity is predicted. One time for all carriers often gives a metal's Seebeck coefficient the wrong sign.
